# Permittivity and Born charges: CsNa5O3, polymorph S1

The nominal charges in CsNa5O3 are Cs +1, Na +1 and O -2.

## The electrons' response

A steady field polarises the electrons while the nuclei stay where they are. Density-functional perturbation theory gives that response, local fields included, here in r²SCAN in our DFT code, starting from a mesh of 5×5×1 k-points. The cell is the one that was relaxed for the vibrations, in r²SCAN+rVV10, and the axes are its Cartesian ones. The gap in this run is 2.49 eV.

It printed the following, with the sites numbered from 0 in the order O1, O2, O3, O4, O5, O6, Na1, Na2, Na3, Na4, Na5, Na6, Na7, Na8, Na9, Na10, Cs1, Cs2.

```
  ε∞ (high-frequency dielectric tensor):
        3.216158     0.000000     0.000000
        0.000000     3.216158     0.000000
        0.000000     0.000000     3.104257
  Born effective charges Z* (e; rows j = field, columns β = displacement):
    site 0:
        -1.78055    0.00000    0.00000
         0.00000   -1.78055    0.00000
        -0.00000    0.00000   -1.95633
    site 1:
        -1.78055    0.00000    0.00000
         0.00000   -1.78055    0.00000
        -0.00000    0.00000   -1.95633
    site 2:
        -2.35440    0.00000    0.00000
         0.00000   -2.35440    0.00000
         0.00000    0.00000   -1.70436
    site 3:
        -1.78128    0.00000   -0.00000
         0.00000   -1.78128    0.00000
         0.00000    0.00000   -1.97058
    site 4:
        -1.78128    0.00000   -0.00000
         0.00000   -1.78128    0.00000
         0.00000    0.00000   -1.97058
    site 5:
        -2.35440    0.00000    0.00000
         0.00000   -2.35440    0.00000
         0.00000    0.00000   -1.70436
    site 6:
         0.89443    0.00000    0.00000
         0.00000    0.88928   -0.00000
         0.00000   -0.00000    0.98180
    site 7:
         0.89443    0.00000    0.00000
         0.00000    0.88928   -0.00000
         0.00000   -0.00000    0.98180
    site 8:
         0.89099    0.00000    0.00000
         0.00000    0.89099   -0.00000
         0.00000   -0.00000    0.97625
    site 9:
         0.89099    0.00000    0.00000
         0.00000    0.89099   -0.00000
         0.00000   -0.00000    0.97625
    site 10:
         0.88928   -0.00000    0.00000
        -0.00000    0.89443    0.00000
         0.00000    0.00000    0.98180
    site 11:
         0.85291    0.00000    0.00000
         0.00000    0.92814    0.00000
         0.00000    0.00000    0.93629
    site 12:
         0.92814   -0.00000    0.00000
        -0.00000    0.85291   -0.00000
         0.00000    0.00000    0.93629
    site 13:
         0.88928   -0.00000   -0.00000
        -0.00000    0.89443    0.00000
         0.00000   -0.00000    0.98180
    site 14:
         0.92814   -0.00000    0.00000
        -0.00000    0.85291    0.00000
         0.00000    0.00000    0.93629
    site 15:
         0.85291    0.00000    0.00000
         0.00000    0.92814    0.00000
         0.00000    0.00000    0.93629
    site 16:
         1.46047    0.00000   -0.00000
         0.00000    1.46047    0.00000
        -0.00000   -0.00000    0.81883
    site 17:
         1.46047    0.00000   -0.00000
         0.00000    1.46047    0.00000
        -0.00000   -0.00000    0.81883
  Z* charge neutrality: 1.343e-1 e pre-enforcement
  solved inside a basis spanned on kpoints, on 8×8×2 k-points, taken by the longest dipole's decay: ε∞ is read to err by 2.6e-2, Z* by 6.7e-2 e
```

From the change between its meshes, our DFT code puts the error of ε∞ at 0.026 and that of the charges at 0.067 e.

The principal values of the electronic permittivity ε∞ are 3.104, 3.216 and 3.216, with a mean of 3.179. Their square roots, 1.762, 1.793 and 1.793, are the refractive indices well below the gap and above the vibrations.

## Born charges

A Born charge Z*(αβ) is the dipole along α that appears for each Å that the atom moves along β, which is also the force along β in a field along α. The charges have to sum to zero over the cell. Our DFT code's raw ones missed that by 0.13 e, which it took off itself. The printed tensors come to the following in e, for one atom of each site:

| Site | Atoms | Mean | Principal values of the symmetric part |
| --- | --- | --- | --- |
| O1 | 2 | -1.839 | -1.96 -1.78 -1.78 |
| O3 | 2 | -2.138 | -2.35 -2.35 -1.70 |
| O4 | 2 | -1.844 | -1.97 -1.78 -1.78 |
| Na1 | 4 | 0.922 | 0.89 0.89 0.98 |
| Na3 | 2 | 0.919 | 0.89 0.89 0.98 |
| Na6 | 4 | 0.906 | 0.85 0.93 0.94 |
| Cs1 | 2 | 1.247 | 0.82 1.46 1.46 |

The mean Born charges are -1.94 on O (nominally -2), +0.91 on Na (nominally +1) and +1.25 on Cs (nominally +1). A Born charge differs from the ion's own charge because electrons shift along the bonds as their lengths change. The nominal charges are only those assumed for the formula, and needn't be the ions' own.

## The lattice's part

In a slow field the ions move too, along the modes that were calculated for the vibrations at Γ. A mode with the mass-weighted eigenvector e has the dipole p(α) = Σ Z*(αβ) e(β)/√m, summed over the atoms, and adds 4π(e²/4πε₀) p(α) p(β)/(V ω²) to the permittivity, where e²/4πε₀ = 14.400 eV Å.

For the mode that adds most, at 37 cm⁻¹ (Eu), |p|² is 0.07515 e²/amu, summed over its partners, ω² is 0.00512 eV/Å²/amu and V is 287.16 Å³. So it adds 4π × 14.400 × 0.07515/(287.16 × 0.00512) = 9.244 to the trace, or 3.081 to the mean. All the real modes that carry a dipole follow.

| cm⁻¹ | Symmetry | Dipole p (e/√amu) | Δε xx | yy | zz | yz | xz | xy | Mean |
| --- | --- | --- | --- | --- | --- | --- | --- | --- | --- |
| 37.3 | Eu | -0.0600 -0.1843 0.0000; -0.1843 0.0600 0.0000 | 4.622 | 4.622 | 0.000 | 0.000 | 0.000 | 0.000 | 3.081 |
| 81.3 | Eu | -0.1570 0.1838 0.0000; 0.1838 0.1570 0.0000 | 1.515 | 1.515 | 0.000 | 0.000 | 0.000 | 0.000 | 1.010 |
| 82.8 | A2u | 0.0000 0.0000 0.1087 | 0.000 | 0.000 | 0.296 | 0.000 | 0.000 | 0.000 | 0.099 |
| 129.4 | Eu | 0.0063 0.1117 0.0000; -0.1117 0.0063 0.0000 | 0.128 | 0.128 | 0.000 | 0.000 | 0.000 | 0.000 | 0.085 |
| 183.9 | A2u | 0.0000 0.0000 0.2769 | 0.000 | 0.000 | 0.389 | 0.000 | 0.000 | 0.000 | 0.130 |
| 233.6 | Eu | 0.5454 0.1375 0.0000; 0.1375 -0.5454 0.0000 | 0.993 | 0.993 | 0.000 | 0.000 | 0.000 | 0.000 | 0.662 |
| 255.9 | Eu | -0.0547 -0.0828 0.0000; -0.0828 0.0547 0.0000 | 0.026 | 0.026 | 0.000 | 0.000 | 0.000 | 0.000 | 0.017 |
| 279.8 | Eu | 0.3169 -0.5776 0.0000; -0.5776 -0.3169 0.0000 | 0.950 | 0.950 | 0.000 | 0.000 | 0.000 | 0.000 | 0.633 |
| 282.3 | A2u | 0.0000 0.0000 -0.6844 | 0.000 | 0.000 | 1.007 | 0.000 | 0.000 | 0.000 | 0.336 |
| 305.3 | Eu | -0.2211 -0.8078 0.0000; 0.8078 -0.2211 0.0000 | 1.290 | 1.290 | 0.000 | 0.000 | 0.000 | 0.000 | 0.860 |
| 315.9 | Eu | 0.5078 -0.1891 0.0000; 0.1891 0.5078 0.0000 | 0.504 | 0.504 | 0.000 | 0.000 | 0.000 | 0.000 | 0.336 |
| 323.0 | A2u | 0.0000 0.0000 0.9969 | 0.000 | 0.000 | 1.633 | 0.000 | 0.000 | 0.000 | 0.544 |
| 383.8 | A2u | 0.0000 0.0000 -0.4226 | 0.000 | 0.000 | 0.208 | 0.000 | 0.000 | 0.000 | 0.069 |
| 431.1 | A2u | 0.0000 0.0000 -0.1041 | 0.000 | 0.000 | 0.010 | 0.000 | 0.000 | 0.000 | 0.003 |

With ε∞, the static permittivity is:

```
13.244   0.000   0.000
 0.000  13.244   0.000
 0.000   0.000   6.646
```

Its principal values are 6.65, 13.24 and 13.24, with a mean of 11.05, of which the lattice gives 71%. It is the value at fixed cell shape, harmonic and at 0 K.

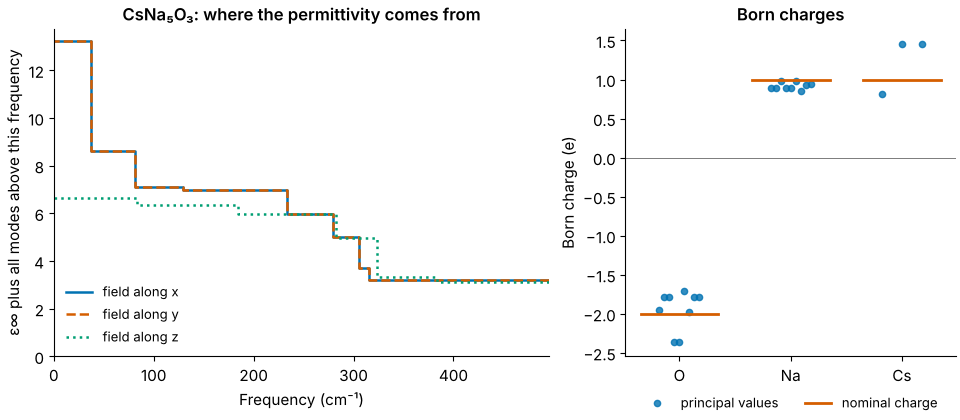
Left: the diagonal entries of the permittivity of polymorph S1 of CsNa5O3, as ε∞ plus what each real polar mode adds, summed from the highest mode down, so that they reach the static values at zero frequency. Right: the three principal values of the Born charge of each site, by element.

## Longitudinal modes

A long longitudinal wave of polarisation carries its own field, which stiffens it. For a wave along the unit vector q, the dynamical matrix gains 4π(e²/4πε₀) (q·p)(q·p)′/(V q·ε∞·q) between any two polar modes. The table has the polar modes' frequencies in cm⁻¹, in order, without that field and for waves along each axis. A row needn't be one mode throughout, since the field mixes them.

| No field | q along x | q along y | q along z |
| --- | --- | --- | --- |
| 37.3 | 37.3 | 37.3 | 37.3 |
| 37.3 | 45.6 | 45.6 | 37.3 |
| 81.3 | 81.3 | 81.3 | 81.3 |
| 81.3 | 82.8 | 82.8 | 81.3 |
| 82.8 | 90.0 | 90.0 | 84.6 |
| 129.4 | 129.4 | 129.4 | 129.4 |
| 129.4 | 130.6 | 130.6 | 129.4 |
| 183.9 | 183.9 | 183.9 | 188.5 |
| 233.6 | 233.6 | 233.6 | 233.6 |
| 233.6 | 243.2 | 243.2 | 233.6 |
| 255.9 | 255.9 | 255.9 | 255.9 |
| 255.9 | 256.2 | 256.2 | 255.9 |
| 279.8 | 279.8 | 279.8 | 279.8 |
| 279.8 | 282.3 | 282.3 | 279.8 |
| 282.3 | 288.1 | 288.1 | 293.3 |
| 305.3 | 305.3 | 305.3 | 305.3 |
| 305.3 | 313.0 | 313.0 | 305.3 |
| 315.9 | 315.9 | 315.9 | 315.9 |
| 315.9 | 323.0 | 323.0 | 315.9 |
| 323.0 | 383.8 | 383.8 | 371.8 |
| 383.8 | 427.0 | 427.0 | 428.3 |
| 431.1 | 431.1 | 431.1 | 451.1 |

The Lyddane–Sachs–Teller relation checks the bookkeeping: the product of the squared frequencies with the field, over that without it, has to equal ε(0)/ε∞ along q. Along x the product is 4.118, and 13.244/3.216 = 4.118. Along y the product is 4.118, and 13.244/3.216 = 4.118. Along z the product is 2.141, and 6.646/3.104 = 2.141.

Over all directions the highest polar vibration reaches 451 cm⁻¹, against 431 without the field.

## Error bars

The response was calculated again on the same structure in HSE06, from a mesh of 4×4×1, to see how much rests on the functional. That run printed:

```
  ε∞ (high-frequency dielectric tensor):
        3.013034     0.000000     0.000000
        0.000000     3.013034     0.000000
        0.000000     0.000000     2.922710
  Born effective charges Z* (e; rows j = field, columns β = displacement):
    site 0:
        -1.81824    0.00000    0.00000
         0.00000   -1.81824    0.00000
        -0.00000   -0.00000   -1.96575
    site 1:
        -1.81824    0.00000    0.00000
         0.00000   -1.81824    0.00000
        -0.00000   -0.00000   -1.96575
    site 2:
        -2.37071   -0.00000   -0.00000
         0.00000   -2.37071   -0.00000
        -0.00000   -0.00000   -1.68807
    site 3:
        -1.81499    0.00000   -0.00000
         0.00000   -1.81499    0.00000
        -0.00000    0.00000   -1.97414
    site 4:
        -1.81499    0.00000   -0.00000
         0.00000   -1.81499    0.00000
        -0.00000    0.00000   -1.97414
    site 5:
        -2.37071   -0.00000   -0.00000
         0.00000   -2.37071   -0.00000
        -0.00000   -0.00000   -1.68807
    site 6:
         0.90932    0.00000   -0.00000
         0.00000    0.90424    0.00000
         0.00000    0.00000    0.97316
    site 7:
         0.90932    0.00000   -0.00000
         0.00000    0.90424    0.00000
         0.00000    0.00000    0.97316
    site 8:
         0.90885    0.00000    0.00000
         0.00000    0.90885    0.00000
         0.00000    0.00000    0.97069
    site 9:
         0.90885    0.00000    0.00000
         0.00000    0.90885    0.00000
         0.00000    0.00000    0.97069
    site 10:
         0.90424   -0.00000   -0.00000
        -0.00000    0.90932    0.00000
        -0.00000   -0.00000    0.97316
    site 11:
         0.87445    0.00000   -0.00000
         0.00000    0.94178    0.00000
        -0.00000    0.00000    0.92324
    site 12:
         0.94178   -0.00000   -0.00000
        -0.00000    0.87445    0.00000
        -0.00000    0.00000    0.92324
    site 13:
         0.90424   -0.00000   -0.00000
        -0.00000    0.90932   -0.00000
         0.00000   -0.00000    0.97316
    site 14:
         0.94178   -0.00000   -0.00000
        -0.00000    0.87445    0.00000
         0.00000   -0.00000    0.92324
    site 15:
         0.87445    0.00000   -0.00000
         0.00000    0.94178    0.00000
        -0.00000    0.00000    0.92324
    site 16:
         1.46530    0.00000   -0.00000
         0.00000    1.46530    0.00000
         0.00000   -0.00000    0.86447
    site 17:
         1.46530    0.00000   -0.00000
         0.00000    1.46530    0.00000
         0.00000   -0.00000    0.86447
  Z* charge neutrality: 2.171e-1 e pre-enforcement
  solved inside a basis spanned on kpoints, on 8×8×2 k-points, taken by the longest dipole's decay: ε∞ is read to err by 2.6e-2, Z* by 1.1e-1 e
```

Its mean ε∞ is 2.9829, and its Born charges differ from the first run's by at most 0.046 e. Our DFT code puts this run's own error in ε∞ at 0.026.

The mean of ε∞ is 3.18 ± 0.03. Worked out again, it changes by 0.026 with ε∞ raised by the program's estimate of its error. With the field's response in HSE06 instead it is 2.98, which the error bar leaves out.

The mean static permittivity is 11.05 ± 0.48. Worked out again, it changes by 0.123 with every frequency raised by 0.60%, as the tests moved the first frozen mode, with its noise added in quadrature; by 0.454 with the Born charges raised by the program's estimate of their error; by 0.026 with ε∞ raised by the program's estimate of its error. In quadrature those give 0.471. With the field's response in HSE06 instead it is 10.95, which the error bar leaves out.

The error bars are numerical, and rounded up. They leave out the functional's own error, which is usually the larger, and all effects of temperature.

```
Our DFT code, r²SCAN, ε∞ and the Born charges: 18 atoms (P4/nmm at rest), 5×5×1 k-points, 500 eV, 23 s on one NVIDIA H100 GPU
Our DFT code, HSE06, ε∞ and the Born charges: 18 atoms (P4/nmm at rest), 4×4×1 k-points, 500 eV, 3.2 min on one NVIDIA H100 GPU
```

## Limits

The static value is harmonic, at 0 K and fixed cell shape, and leaves out any conduction by ions or electrons.
